# The orderings of Mn2Si3S9O on framework F1

The nominal charges in Mn2Si3S9O are Mn +4, Si +4, S -2 and O -2. This lists ways in which its elements can be arranged on one framework, each relaxed, atoms and cell together. These energies come from a learned interatomic potential, not from DFT, and are for static structures at zero pressure.

Framework F1 was taken from state S2. In its cell of 60 atoms, O and S share sites, which gives 91390 arrangements. With the shared sites taken as alike it has space group P1, and 1 symmetry operations map the cell on itself. 1563 distinct ones were relaxed. A lattice cluster expansion proposed most of them, by importance sampling, but every energy is the potential's own. In 755 the atoms left the framework as they relaxed.

The mean cell, in Å and degrees: a 9.709, b 12.018, c 12.564, α 71.2, β 81.8, γ 79.0
Its other atoms, in fractional coordinates:
Mn 0.265 0.847 0.357
Mn 0.346 0.825 0.092
Mn 0.538 0.622 0.841
Mn 0.575 0.581 0.588
Mn 0.796 0.385 0.349
Mn 0.837 0.347 0.090
Mn 0.023 0.143 0.850
Mn 0.097 0.101 0.592
Si 0.371 0.093 0.129
Si 0.003 0.772 0.259
Si 0.526 0.539 0.098
Si 0.637 0.838 0.610
Si 0.239 0.540 0.764
Si 0.779 0.293 0.602
Si 0.852 0.612 0.119
Si 0.504 0.279 0.261
Si 0.049 0.054 0.113
Si 0.110 0.360 0.624
Si 0.757 0.020 0.748
Si 0.294 0.806 0.609
The shared sites:
1 0.645 0.885 0.432
2 0.973 0.944 0.266
3 0.383 0.712 0.513
4 0.638 0.612 0.186
5 0.472 0.206 0.150
6 0.906 0.673 0.417
7 0.716 0.248 0.274
8 0.434 0.921 0.206
9 0.653 0.430 0.502
10 0.697 0.731 0.398
11 0.894 0.649 0.938
12 0.171 0.719 0.749
13 0.644 0.459 0.995
14 0.895 0.354 0.702
15 0.757 0.966 0.604
16 0.157 0.446 0.921
17 0.971 0.994 0.773
18 0.718 0.665 0.684
19 0.888 0.175 0.022
20 0.956 0.491 0.913
21 0.149 0.402 0.446
22 0.416 0.439 0.212
23 0.901 0.218 0.498
24 0.166 0.147 0.163
25 0.897 0.777 0.121
26 0.423 0.205 0.431
27 0.215 0.699 0.270
28 0.954 0.456 0.195
29 0.176 0.949 0.499
30 0.216 0.249 0.415
31 0.431 0.138 0.951
32 0.646 0.190 0.722
33 0.146 0.963 0.001
34 0.431 0.867 0.692
35 0.149 0.525 0.626
36 0.670 0.918 0.908
37 0.450 0.482 0.772
38 0.218 0.197 0.701
39 0.395 0.675 0.997
40 0.460 0.984 0.910

Each line gives the elements on the shared sites in that order, the space group before relaxing if it isn't P1, the number of arrangements that symmetry makes the same as this one, the relaxed volume in Å³/atom, and the energy in meV per atom above the lowest state of Mn2Si3S9O that the search found. These are the 100 lowest of the 1563, in no order.

S O S S S S S S S S S O S S S S S S S S S S S S O S S S S S S S S S O S S S S S, ×1, 22.94, +14.1, left the framework
S S S S O S S S S S S S S S S S S S S S S S S S O S S S S S S S S S O S O S S S, ×1, 22.48, +13.8, left the framework
S S S O S S S S S S S S S S O S S S S S S S S O O S S S S S S S S S S S S S S S, ×1, 22.91, +11.3, left the framework
S S S O S S S S S S S S S S S S S S S S S S S S O S S S S S S S S O O S S S S S, ×1, 23.05, +13.6, left the framework
S S S S S S S S S S S S S S S S S S S S S S S O O S S S S S S S S O O S S S S S, ×1, 23.03, +11.4, left the framework
S S S S O S S S S S S S S S O S S S S S S S S O O S S S S S S S S S S S S S S S, ×1, 22.88, +10.0
S S S O O S S S S S S S S S O S S S S S S S S S O S S S S S S S S S S S S S S S, ×1, 22.80, +9.8
S S S S O S S S S S S O S O S S S S S S S S S S S S S S S S S S S S O S S S S S, ×1, 22.98, +10.6, left the framework
S S S S O S S S S S S S S S O S S S S S S S S O S S S S S S S S S O S S S S S S, ×1, 23.06, +11.7
S S S S S S S S S S S S S S O S S S S S S O S S O S S S S S S S S S O S S S S S, ×1, 22.96, +9.6, left the framework
S S S O O S S S S S S S S S O S S S S S S S S S S S S S S S S S S O S S S S S S, ×1, 22.97, +11.9, left the framework
S S S S O S S S S S S S S S S S S S S S S S S S O S S S S S S S S O O S S S S S, ×1, 22.90, +9.1, left the framework
S S S S S S S S S S S S S S O S S S S S S S S O O S S S S S S S S O S S S S S S, ×1, 23.12, +12.8, left the framework
S S S O S S S S S S S S S S O S S S S S S S S S O S S S S S S S S O S S S S S S, ×1, 23.04, +11.8, left the framework
S S S S O S S S S S S S S S O S S S S S S O S S S S S S S S S S S S O S S S S S, ×1, 22.87, +6.8
S S S O S S S S S S S S S S S S S S S S S S S O O S S S S S S S S S O S S S S S, ×1, 22.96, +10.8, left the framework
S O S S S S S S S S S O S S O S S S S S S S S S O S S S S S S S S S S S S S S S, ×1, 22.95, +15.4, left the framework
S S S O O S S S S S S S S S S S S S S S S S S S S S S S S S S S S O O S S S S S, ×1, 23.03, +11.4, left the framework
S S S S O S S S S S S S S S O S S S S S S S S S O S S S S S S S S O S S S S S S, ×1, 22.89, +9.3
S S S S O S S S S S S O S O O S S S S S S S S S S S S S S S S S S S S S S S S S, ×1, 22.95, +14.9
S O S S O S S S S S S S S O S S S S S S S S S S S S S S S S S S S S O S S S S S, ×1, 23.04, +14.1, left the framework
S S S O O S S S S S S S S S S S S S S S S S S S O S S S S S S S S S O S S S S S, ×1, 22.84, +9.8, left the framework
S S S O O S S S S S S S S S O S S S S S S S S O S S S S S S S S S S S S S S S S, ×1, 22.96, +10.8
S S S S O S S S S S S S S S S S S S S S S S S O O S S S S S S S S S O S S S S S, ×1, 22.80, +9.2, left the framework
S S S S O S S S S S S S S S O S S S S S S O S S O S S S S S S S S S S S S S S S, ×1, 22.85, +13.2
S S S S O S S S S S S S S S S S S S S S S O S O S S S S S S S S S S O S S S S S, ×1, 22.99, +15.6
S S S S O S S S S S S S S S O S S S S S S O S S S S S S S S S S S O S S S S S S, ×1, 23.00, +12.1
S S S O S S S S S S S S S S O S S S S S S S S S O S S S S S S S S S O S S S S S, ×1, 22.95, +6.1, left the framework
S S S S S S S S S S S S S S O S S S S S S S S O O S S S S S S S S S O S S S S S, ×1, 22.94, +7.3, left the framework
S S S S O S S S S S S O S S O S S S S S S S S S S S S S S S S O S S S S S S S S, ×1, 22.94, +13.9
S S S S S S S S S S S S S S O S S S S S S S S S O S O S S S S S S S O S S S S S, ×1, 22.47, +14.1, left the framework
S S S S O S S S S S S S S S O S S S S S S S S S S S S S S S S S S O O S S S S S, ×1, 22.81, +9.2, left the framework
S O S S S S S S S S S S S S O S S S S S S S S S O S S S S S S O S S S S S S S S, ×1, 22.94, +14.1, left the framework
S S S S O S S S S S S S S S O S S S S S S S S S O S S S S S S S S S O S S S S S, ×1, 22.83, 0.0
S S S O S S S S S S S S S S O S S S S S S S S O S S S S S S S S S S O S S S S S, ×1, 23.09, +10.9, left the framework
S O S S O S S S S S S S S S O S S S S S S S S S S S S S S S S O S S S S S S S S, ×1, 22.89, +15.1
S S S S O S S S S S S O S S S S S S S S S S S S S S S S S S S O S S O S S S S S, ×1, 22.93, +15.3
S S S S O S S S S S S S S S S S S S S S S O S S S S S S S S S S S O O S S S S S, ×1, 23.00, +11.8, left the framework
S S S S O S S S S S S S S S O S S S S S S O S O S S S S S S S S S S S S S S S S, ×1, 23.01, +13.0
S S S S S S S S S S S S S S O S S S S S S S S S O S S S S S S S S O O S S S S S, ×1, 22.90, +12.6, left the framework
S S S S O S S S S S S S S S S S S S S S S O S S O S S S S S S S S S O S S S S S, ×1, 22.84, +7.7, left the framework
S S S O O S S S S S S S S S O S S S S S S S S S S S S S S S S S S S O S S S S S, ×1, 22.93, +7.3
S S S S S S S S S S S S S S O S S S S S S O S S O S S S S S S S S O S S S S S S, ×1, 23.03, +14.2, left the framework
S S S S S S S S S S S O S S O S S S S S S S S S O S S S S S S O S S S S S S S S, ×1, 22.98, +15.3, left the framework
S S S S O S S S S S S S S S O S S S S S S S S O S S S S S S S S S S O S S S S S, ×1, 22.93, +6.1
S S S S S S S S S S S S S S S S S S S S S O S O O S S S S S S S S S O S S S S S, ×1, 22.98, +16.5, left the framework
S S S S O S S S S S S S S S O S S S S S S S S S O S S S S S S O S S S S S S S S, ×1, 22.89, +6.7
S O S S S S S S S S S S S S O S S S S S S S S S O S S S S S S S S S O S S S S S, ×1, 22.88, +6.8, left the framework
S S S O S S S S S S S O S S O S S S S S S S S S S S S S S S S S S S O S S S S S, ×1, 23.01, +16.0, left the framework
S S S S O S S S S S S S S S O S S S S S S S S S S S S S S S S O S O S S S S S S, ×1, 22.98, +12.0
S S S S O S S S S S S O S S O S S S S S S O S S S S S S S S S S S S S S S S S S, ×1, 22.99, +14.4
S S S S O S S S S S S O S S O S S S S S S S S S S S S S S S S S S S O S S S S S, ×1, 22.88, +7.2
S S S S S S S S S S S O S S S S S S S S S O S S O S S S S S S S S S O S S S S S, ×1, 22.91, +15.1, left the framework
S S S S O S S S S S S S S O O S S S S S S S S S S S S S S S S S S S O S S S S S, ×1, 22.88, +9.7
S S S S O S S S S S S O S S S S S S S S S O S S S S S S S S S S S S O S S S S S, ×1, 22.97, +15.9
S S S S S S S S S S S S S O O S S S S S S S S S O S S S S S S S S S O S S S S S, ×1, 22.82, +10.6, left the framework
S S S S S S S S S S S O S S O S S S S S S S S S O S S S S S S S S S O S S S S S, ×1, 22.86, +7.7, left the framework
S S S S S S S S S S S S S O S S S S S S S S S O O S S S S S S S S O S S S S S S, ×1, 23.06, +14.3, left the framework
S S S S O S S S S S S S S S O S S S S S S S S O S S S S S S S O S S S S S S S S, ×1, 23.02, +14.6
S S S O O S S S S S S S S S O S S S S S S S S S S S S S S S S O S S S S S S S S, ×1, 23.00, +11.8
S S S S O S S S S S S S S S S S S S S S S S S S O S S S S S S O S S O S S S S S, ×1, 22.96, +9.6, left the framework
S S S S O S S S S S S S S O S S S S S S S O S S S S S S S S S S S S O S S S S S, ×1, 23.00, +12.2, left the framework
S S S S S S S S S S S S S S O S S S S S S S S S O S S S S S S O S O S S S S S S, ×1, 22.98, +10.6, left the framework
S S S S O S S S S S S S S O S S S S S S S S S S O S S S S S S S S O S S S S S S, ×1, 23.03, +12.6, left the framework
S S S O S S S S S S S S S S S S S S S S S S S S O S S S S S S O S S O S S S S S, ×1, 23.04, +14.1, left the framework
S O S S O S S S S S S S S S O S S S S S S S S S S S S S S S S S S S O S S S S S, ×1, 22.99, +9.6
S S S O S S S S S S S S S O S S S S S S S S S S O S S S S S S S S S O S S S S S, ×1, 23.09, +11.8, left the framework
S O S S S S S S S S S S S S S S S S S S S S S S O S S S S S S S S O O S S S S S, ×1, 23.03, +16.5, left the framework
S S S S S S S S S S S S S O S S S S S S S S S O O S S S S S S S S S O S S S S S, ×1, 22.97, +11.9, left the framework
S S S O S S S S S S S S S O O S S S S S S S S O S S S S S S S S S S S S S S S S, ×1, 23.06, +14.4, left the framework
S S S S S S S S S S S O S S S S S S S S S S S O O S S S S S S S S S O S S S S S, ×1, 22.98, +11.8, left the framework
S O S O S S S S S S S S S S O S S S S S S S S S O S S S S S S S S S S S S S S S, ×1, 22.98, +12.0, left the framework
S S S O S S S S S S S O S S S S S S S S S S S S O S S S S S S S S S O S S S S S, ×1, 22.99, +12.6, left the framework
S S S S O S S S S S S S S O O S S S S S S S S O S S S S S S S S S S S S S S S S, ×1, 23.13, +12.8
S S S S O S S S S S S O S S S S S S S S S S S S S S S S S S S S S O O S S S S S, ×1, 22.93, +12.3, left the framework
S O S S O S S S S S S S S S O S S S S S S S S S S S S S S S S S S O S S S S S S, ×1, 23.00, +16.0, left the framework
S S S S O S O S S S S S S S O S S S S S S S S S S S S S S S S S S S O S S S S S, ×1, 22.49, +13.8
S S S S O S S S S S S S S S S S S S S S S O S S S S S S S S S O S S O S S S S S, ×1, 22.88, +15.0
S S S S O S S S S S S S S O S S S S S S S S S S O S S S S S S S S S O S S S S S, ×1, 22.96, +6.1, left the framework
S S S O O S S S S S S O S S O S S S S S S S S S S S S S S S S S S S S S S S S S, ×1, 22.93, +14.8
S S S S O S S S S S S O S S S S S S S S S S S S O S S S S S S S S S O S S S S S, ×1, 22.87, +6.9, left the framework
S O S S O S S S S S S S S S O S S S S S S S S S O S S S S S S S S S S S S S S S, ×1, 22.86, +7.7
S S S S S S S S S S S S S S O S S S S S S S S S O S S S S S S O S S O S S S S S, ×1, 22.95, +10.5, left the framework
S S S S O S S S S S S O S S O S S S S S S S S O S S S S S S S S S S S S S S S S, ×1, 23.05, +14.1
S S S S O S S S S S S S S O S S S S S S S S S S S S S S S S S S S O O S S S S S, ×1, 22.96, +10.8, left the framework
S O S O S S S S S S S S S S S S S S S S S S S S O S S S S S S S S S O S S S S S, ×1, 23.01, +13.0, left the framework
S S S S O S S S S S S S S S O S S S S S S S S S S S S S S S S O S S O S S S S S, ×1, 22.84, +7.7
S O S S S S S S S S S S S S O S S S S S S S S S O S S S S S S S S O S S S S S S, ×1, 23.02, +14.6, left the framework
S S S O S S S S S S S S S O S S S S S S S S S O S S S S S S S S S S O S S S S S, ×1, 23.17, +15.6, left the framework
S S S O S S S S S S S S S O O S S S S S S S S S O S S S S S S S S S S S S S S S, ×1, 22.97, +11.9, left the framework
S S S S O S S S S S S S S O O S S S S S S S S S S S S S S S S S S O S S S S S S, ×1, 22.92, +11.3
S S S O O S S S S S S O S S S S S S S S S S S S S S S S S S S S S S O S S S S S, ×1, 22.99, +16.5
S O S O O S S S S S S S S S O S S S S S S S S S S S S S S S S S S S S S S S S S, ×1, 22.98, +16.5
S S S S O S S S S S S O S S O S S S S S S S S S O S S S S S S S S S S S S S S S, ×1, 22.82, +12.1
S O S S O S S S S S S S S S S S S S S S S S S S O S S S S S S S S S O S S S S S, ×1, 22.96, +10.4, left the framework
S S S S O S S S S S S S S O O S S S S S S S S S O S S S S S S S S S S S S S S S, ×1, 22.93, +7.3
S S S S O S S S S S S S S S O S S S S S S O S S S S S S S S S O S S S S S S S S, ×1, 22.96, +14.1
S S S S O S S S S S S S S O S S S S S S S S S O S S S S S S S S S S O S S S S S, ×1, 23.07, +11.7, left the framework
S S S S O S S S S S S O S S O S S S S S S S S S S S S S S S S S S O S S S S S S, ×1, 22.93, +15.5, left the framework
S O S S O S S S S S S S S S S S S S S S S S S S S S S S S S S S S O O S S S S S, ×1, 22.93, +14.8, left the framework

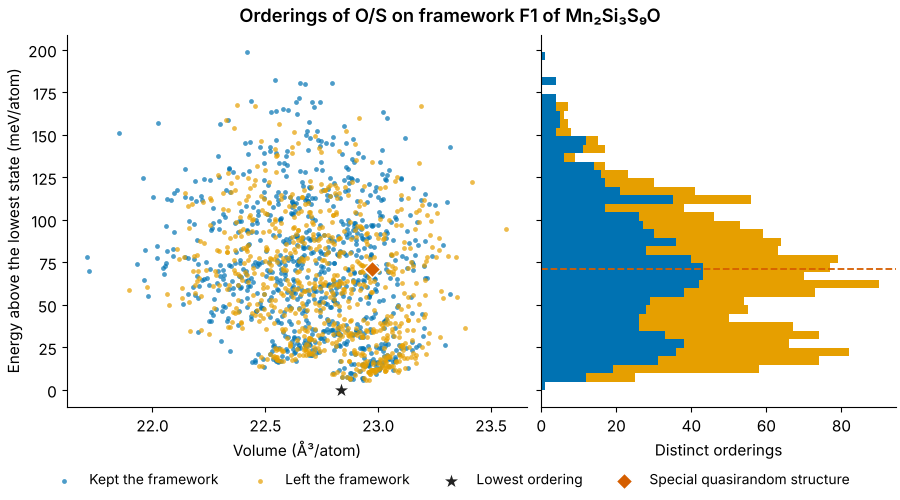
A sample of 1,563 orderings of O/S in the 60-atom cell of framework F1, weighted towards low energies, lies from 0.0 to +198.9 meV/atom once relaxed. The special quasirandom structure lies at +71.2. In 755 the atoms left the framework.
